# Bound pairs of defects: Be6Si2SeCl24, polymorph F2

The nominal charges in Be6Si2SeCl24 are Be +2, Si +4, Se +4 and Cl -1.

Defects of opposite charge attract, and two antisites that undo each other can sit side by side. So the cheapest neutral exchanges or pairs of vacancies were put in one cell and relaxed, the first on its chosen site and the second on the nearest site of its kind. A vacancy near its own interstitial wasn't tried. Such a pair may heal, but where it doesn't it can be much cheaper than the two apart. Such a cell is neutral, but its dipole still meets its images. That is taken away as for two point charges, of the size that the two have when apart, in the static permittivity, and half of it joins the error bar, taken at their nominal charges if those are larger.

The supercell of 66 atoms, the settings of VASP's r²SCAN+rVV10, the formation energy and the crystal's chemical potentials are those of the native point defects. There the perfect cell's energy was −485.2293 eV, and HSE06's band edges gave E_v = −0.528 eV and a gap of 3.73 eV.

## The Se-on-Si antisite with the Si-on-Se antisite

The two sites are 4.54 Å apart in the perfect crystal. VASP printed this energy after each step of the relaxation, in eV, and then these last iterations.

```
   1 F= -.47884983E+03 E0= -.47884983E+03  d E =-.121462E-32
   1 F= -.48277577E+03 E0= -.48277577E+03  d E =-.482776E+03
   2 F= -.48384901E+03 E0= -.48384901E+03  d E =-.483849E+03
   3 F= -.48423790E+03 E0= -.48423790E+03  d E =-.484238E+03
   4 F= -.48438833E+03 E0= -.48438833E+03  d E =-.484388E+03
   5 F= -.48433617E+03 E0= -.48433617E+03  d E =-.484336E+03
   6 F= -.48445609E+03 E0= -.48445609E+03  d E =-.484456E+03
   7 F= -.48444907E+03 E0= -.48444907E+03  d E =-.484449E+03
   8 F= -.48450048E+03 E0= -.48450048E+03  d E =-.484500E+03
   9 F= -.48451003E+03 E0= -.48451003E+03  d E =-.484510E+03
  10 F= -.48456184E+03 E0= -.48456184E+03  d E =-.484562E+03
  11 F= -.48456397E+03 E0= -.48456397E+03  d E =-.484564E+03
  12 F= -.48462841E+03 E0= -.48462841E+03  d E =-.484628E+03
  13 F= -.48466377E+03 E0= -.48466377E+03  d E =-.484664E+03
  14 F= -.48465711E+03 E0= -.48465711E+03  d E =-.484657E+03
  15 F= -.48470557E+03 E0= -.48470557E+03  d E =-.484706E+03
  16 F= -.48471548E+03 E0= -.48471548E+03  d E =-.484715E+03
  17 F= -.48472930E+03 E0= -.48472930E+03  d E =-.484729E+03
  18 F= -.48473921E+03 E0= -.48473921E+03  d E =-.484739E+03
  19 F= -.48473522E+03 E0= -.48473522E+03  d E =-.484735E+03
  20 F= -.48476998E+03 E0= -.48476998E+03  d E =-.484770E+03
  21 F= -.48479798E+03 E0= -.48479798E+03  d E =-.484798E+03
  22 F= -.48478240E+03 E0= -.48478240E+03  d E =-.484782E+03
  23 F= -.48481992E+03 E0= -.48481992E+03  d E =-.484820E+03
  24 F= -.48482289E+03 E0= -.48482289E+03  d E =-.484823E+03
  25 F= -.48483290E+03 E0= -.48483290E+03  d E =-.484833E+03
  26 F= -.48483400E+03 E0= -.48483400E+03  d E =-.484834E+03
  27 F= -.48483758E+03 E0= -.48483758E+03  d E =-.484838E+03
   1 F= -.48483829E+03 E0= -.48483829E+03  d E =-.621038E-13

       N       E                     dE             d eps       ncg     rms          rms(c)
...
DAV:   3    -0.484829575635E+03    0.27315E+00   -0.12279E+00   432   0.221E+00    0.188E+00
DAV:   4    -0.484841922603E+03   -0.12347E-01   -0.28891E-01   456   0.111E+00    0.158E+00
DAV:   5    -0.484842485423E+03   -0.56282E-03   -0.15433E-02   440   0.306E-01    0.671E-01
DAV:   6    -0.484838709126E+03    0.37763E-02   -0.64474E-03   432   0.199E-01    0.237E-01
DAV:   7    -0.484838308154E+03    0.40097E-03   -0.35382E-03   472   0.129E-01    0.120E-01
DAV:   8    -0.484838291532E+03    0.16622E-04   -0.61337E-04   384   0.586E-02
   1 F= -.48483829E+03 E0= -.48483829E+03  d E =-.621038E-13

  free  energy   TOTEN  =      -484.83829153 eV
  energy  without entropy=     -484.83829153  energy(sigma->0) =     -484.83829153
```

With the other k-point the same atoms gave this.

```
   1 F= -.48484803E+03 E0= -.48484803E+03  d E =-.229401E-25
```

Among the native defects, the two relaxed states gave these values.

| State | E_defect − E_perfect (eV) | Far atoms' constant (V) | E_corr (eV) | E_f against the pure elements, at E_F = 0 (eV) |
|---|---|---|---|---|
| Se-on-Si antisite at 0 | −0.126 | 0.000 | 0.000 | 5.33 |
| Si-on-Se antisite at 0 | 0.338 | 0.000 | 0.000 | −5.12 |

The pair's cell lies −484.8383 − (−485.2293) = 0.391 eV from the perfect one, and its largest force ended at 0.071 eV/Å. The relaxation and the second sampling of k took 44 min of wall time on 16 CPU cores. Far apart the two are cheapest at charges 0 and 0, where they cost (−0.126) + (0.000) + (0.338) + (0.000) = 0.212 eV, counting each one's difference and its correction. Their binding energy is 0.212 − (0.391) = −0.18 ± 0.02 eV, where a positive value means that they attract. The error bar covers the k-points, the corrections and the three relaxations, and leaves out strain between images and the functional. An exchange adds and removes nothing, so the pair costs 0.39 eV under any conditions.

## The Be-on-Se antisite with the Se-on-Be antisite

The two sites are 4.55 Å apart in the perfect crystal. VASP printed this energy after each step of the relaxation, in eV, and then these last iterations.

```
   1 F= -.47372644E+03 E0= -.47372644E+03  d E =-.119863E-05
   1 F= -.47773387E+03 E0= -.47773343E+03  d E =-.477734E+03
   1 F= -.47929951E+03 E0= -.47929769E+03  d E =-.363532E-02
   1 F= -.48007565E+03 E0= -.48007380E+03  d E =-.370331E-02
   1 F= -.48037133E+03 E0= -.48037067E+03  d E =-.132617E-02
   1 F= -.48049925E+03 E0= -.48049603E+03  d E =-.644826E-02
   1 F= -.48067127E+03 E0= -.48066936E+03  d E =-.382797E-02
   1 F= -.48089122E+03 E0= -.48088987E+03  d E =-.270001E-02
   1 F= -.48111334E+03 E0= -.48111331E+03  d E =-.752194E-04
   1 F= -.48138544E+03 E0= -.48138544E+03  d E =-.795147E-06
   1 F= -.48187947E+03 E0= -.48187947E+03  d E =-.871282E-09
   1 F= -.48252428E+03 E0= -.48252428E+03  d E =-.324756E-15
   1 F= -.48292911E+03 E0= -.48292911E+03  d E =-.963315E-31
   1 F= -.48295096E+03 E0= -.48295096E+03  d E =-.100391E-11
   1 F= -.48302956E+03 E0= -.48302956E+03  d E =-.105041E-26
   1 F= -.48328535E+03 E0= -.48328535E+03  d E =-.210443E-26
   1 F= -.48317726E+03 E0= -.48317726E+03  d E =-.116648E-25
   1 F= -.48354229E+03 E0= -.48354229E+03  d E =-.621231E-24
   1 F= -.48355539E+03 E0= -.48355539E+03  d E =-.278529E-26
   1 F= -.48364139E+03 E0= -.48364139E+03  d E =-.507624E-31
   1 F= -.48362407E+03 E0= -.48362407E+03  d E =-.133338E-12
   1 F= -.48368959E+03 E0= -.48368959E+03  d E =-.965057E-14
   1 F= -.48368847E+03 E0= -.48368847E+03  d E =-.225638E-14
   1 F= -.48371627E+03 E0= -.48371627E+03  d E =-.181522E-17
   1 F= -.48371472E+03 E0= -.48371472E+03  d E =-.398804E-16
   1 F= -.48372982E+03 E0= -.48372982E+03  d E =-.164747E-14
   1 F= -.48373072E+03 E0= -.48373072E+03  d E =-.384860E-15
   1 F= -.48373564E+03 E0= -.48373564E+03  d E =-.565989E-15

       N       E                     dE             d eps       ncg     rms          rms(c)
...
DAV:   3    -0.483724360089E+03    0.26894E+00   -0.13944E+00   440   0.205E+00    0.227E+00
DAV:   4    -0.483738636261E+03   -0.14276E-01   -0.24732E-01   432   0.936E-01    0.175E+00
DAV:   5    -0.483739915121E+03   -0.12789E-02   -0.13227E-02   448   0.258E-01    0.613E-01
DAV:   6    -0.483735693327E+03    0.42218E-02   -0.10024E-02   432   0.196E-01    0.263E-01
DAV:   7    -0.483735639742E+03    0.53586E-04   -0.34351E-03   432   0.104E-01    0.110E-01
DAV:   8    -0.483735638722E+03    0.10201E-05   -0.21282E-04   264   0.380E-02
   1 F= -.48373564E+03 E0= -.48373564E+03  d E =-.565989E-15

  free  energy   TOTEN  =      -483.73563872 eV
  energy  without entropy=     -483.73563872  energy(sigma->0) =     -483.73563872
```

With the other k-point the same atoms gave this.

```
   1 F= -.48379114E+03 E0= -.48379114E+03  d E =-.727454E-13
```

Among the native defects, the two relaxed states gave these values.

| State | E_defect − E_perfect (eV) | Far atoms' constant (V) | E_corr (eV) | E_f against the pure elements, at E_F = 0 (eV) |
|---|---|---|---|---|
| Be-on-Se antisite at 0 | 7.285 | 0.000 | 0.000 | −2.54 |
| Se-on-Be antisite at 0 | −5.194 | 0.000 | 0.000 | 4.63 |

The pair's cell lies −483.7356 − (−485.2293) = 1.494 eV from the perfect one, and its largest force ended at 0.051 eV/Å. The relaxation and the second sampling of k took 77 min of wall time on 16 CPU cores. Far apart the two are cheapest at charges 0 and 0, where they cost (7.285) + (0.000) + (−5.194) + (0.000) = 2.091 eV, counting each one's difference and its correction. Their binding energy is 2.091 − (1.494) = 0.60 ± 0.36 eV, where a positive value means that they attract. The error bar covers the k-points, the corrections and the three relaxations, and leaves out strain between images and the functional. An exchange adds and removes nothing, so the pair costs 1.49 eV under any conditions.

## The Be-on-Si antisite with the Si-on-Be antisite

The two sites are 5.19 Å apart in the perfect crystal. VASP printed this energy after each step of the relaxation, in eV, and then these last iterations.

```
   1 F= -.47918671E+03 E0= -.47918671E+03  d E =-.238257E-30
   1 F= -.47983505E+03 E0= -.47983505E+03  d E =-.479835E+03
   2 F= -.47996591E+03 E0= -.47996591E+03  d E =-.479966E+03
   3 F= -.48013792E+03 E0= -.48013792E+03  d E =-.480138E+03
   4 F= -.48017627E+03 E0= -.48017627E+03  d E =-.480176E+03
   5 F= -.48020677E+03 E0= -.48020677E+03  d E =-.480207E+03
   6 F= -.48021628E+03 E0= -.48021628E+03  d E =-.480216E+03
   7 F= -.48022884E+03 E0= -.48022884E+03  d E =-.480229E+03
   8 F= -.48023079E+03 E0= -.48023079E+03  d E =-.480231E+03
   9 F= -.48023440E+03 E0= -.48023440E+03  d E =-.480234E+03
  10 F= -.48023644E+03 E0= -.48023644E+03  d E =-.480236E+03
  11 F= -.48023841E+03 E0= -.48023841E+03  d E =-.480238E+03
   1 F= -.48023872E+03 E0= -.48023872E+03  d E =-.122831E-25

       N       E                     dE             d eps       ncg     rms          rms(c)
...
DAV:   3    -0.480238768842E+03    0.11060E+00   -0.49447E-01   464   0.145E+00    0.848E-01
DAV:   4    -0.480241405701E+03   -0.26369E-02   -0.12303E-01   432   0.746E-01    0.102E+00
DAV:   5    -0.480240772868E+03    0.63283E-03   -0.69241E-03   456   0.199E-01    0.440E-01
DAV:   6    -0.480239221981E+03    0.15509E-02   -0.18043E-03   432   0.112E-01    0.171E-01
DAV:   7    -0.480238729186E+03    0.49279E-03   -0.18633E-03   440   0.116E-01    0.155E-01
DAV:   8    -0.480238721740E+03    0.74463E-05   -0.11760E-03   408   0.819E-02
   1 F= -.48023872E+03 E0= -.48023872E+03  d E =-.122831E-25

  free  energy   TOTEN  =      -480.23872174 eV
  energy  without entropy=     -480.23872174  energy(sigma->0) =     -480.23872174
```

With the other k-point the same atoms gave this.

```
   1 F= -.48025459E+03 E0= -.48025459E+03  d E =-.385505E-21
```

Among the native defects, the two relaxed states gave these values.

| State | E_defect − E_perfect (eV) | Far atoms' constant (V) | E_corr (eV) | E_f against the pure elements, at E_F = 0 (eV) |
|---|---|---|---|---|
| Be-on-Si antisite at 0 | 7.512 | 0.000 | 0.000 | 3.15 |
| Si-on-Be antisite at 0 | −1.434 | 0.000 | 0.000 | 2.93 |

The pair's cell lies −480.2387 − (−485.2293) = 4.991 eV from the perfect one, and its largest force ended at 0.026 eV/Å. The relaxation and the second sampling of k took 12 min of wall time on 16 CPU cores. Far apart the two are cheapest at charges 0 and 0, where they cost (7.512) + (0.000) + (−1.434) + (0.000) = 6.079 eV, counting each one's difference and its correction. Their binding energy is 6.079 − (4.991) = 1.09 ± 0.55 eV, where a positive value means that they attract. The error bar covers the k-points, the corrections and the three relaxations, and leaves out strain between images and the functional. An exchange adds and removes nothing, so the pair costs 4.99 eV under any conditions.

At the undoped crystal's Fermi level at 600 K a lone defect can take another charge. In their lowest charges there, the two cost 6.08 eV when Cl-rich and 5.63 eV when Cl-poor, so against those the neutral pair is bound by 1.09 and 0.64 eV. A charged pair wasn't tried, and could bind more.

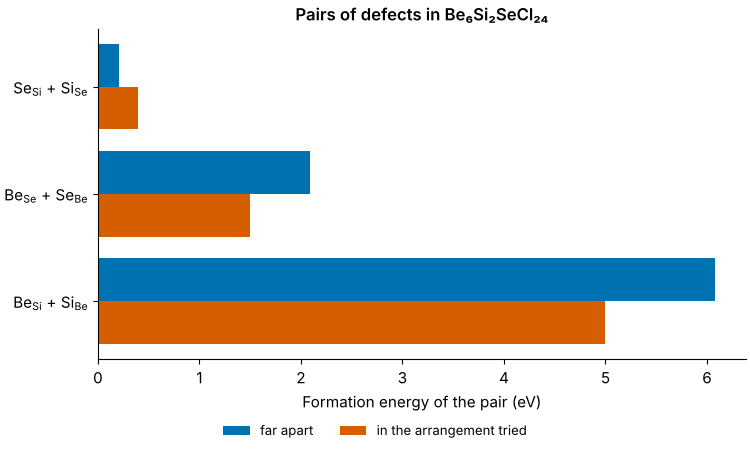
Each neutral pair's formation energy with its two defects far apart, and with the second on the nearest site of its kind to the first one's chosen site, which needn't be the closest pair in the crystal. The difference is their binding energy. A subscript is the site.

One arrangement of each pair was tried: the first defect on its chosen site, and the second on the nearest to that, which needn't be its own best. Another may bind more strongly.
